# Band edges against the vacuum: LiSn2Pd2Cl9, polymorph S1

The nominal charges in LiSn2Pd2Cl9 are Li +1, Sn +2, Pd +2 and Cl -1.

## Set-up

The slabs are cut from polymorph S1, as DFT relaxed it. The slabs are those of the surface energies, with the same indices.

A crystal's levels have no zero of their own, so a slab ties them to the vacuum. A thin slab's own levels are moved by its faces and by confinement, so the crystal's edges are carried into it instead, by the potential at the cores of the atoms in its middle. The ionisation energy runs from the valence top to the vacuum, and the electron affinity from the conduction bottom. Both depend on the face, through its dipole.

## The crystal

In r²SCAN+rVV10 on a 4×4×3 mesh, VASP printed the potential at each atom's core, and the levels at the k-points of the two edges:

```
 average (electrostatic) potential at core
       1 -43.3434       2-151.3193       3-151.7789       4-152.1345       5-151.6188
       6-152.5620       7-151.7484       8-151.6101       9-152.3270      10-151.6093
      11-100.4911      12-100.6845      13 -84.7277      14 -84.8715

 k-point     1 :       0.0000    0.0000    0.0000
  band No.  band energies     occupation 
     63       0.5672      2.00000
     64       0.7288      2.00000
     65       1.3405      2.00000
     66       2.8564      0.00000
     67       3.0561      0.00000
     68       5.1793      0.00000

 k-point    10 :       0.5000    0.5000    0.0000
  band No.  band energies     occupation 
     63       0.5733      2.00000
     64       0.6980      2.00000
     65       0.8589      2.00000
     66       2.7289      0.00000
     67       3.0307      0.00000
     68       5.4769      0.00000
```

The highest filled level is 1.341 eV and the lowest empty one 2.729, on the crystal's own zero. The band structure of this state, which has more k-points and is given with its DFT results, found its top 0.001 eV above the mesh's, so at 1.342 eV, and a gap of 1.388.

## The (101) face

The slab has 42 atoms in 3 repeats of the crystal, and as cut is 15.6 Å thick. No thicker one was run in DFT.

This is VASP's electrostatic energy of an electron, averaged over planes, on the slab's own zero. Each pair is a height above the slab's middle in Å and the energy in eV.

```
−14.44 4.766; −13.94 4.766; −13.44 4.766; −12.94 4.766; −12.44 4.766; −11.94 4.766; −11.44 4.766; −10.94 4.766; −10.44 4.765; −9.94 4.762; −9.44 4.742; −8.94 4.630; −8.44 3.992; −7.94 1.349; −7.44 −1.367; −6.94 −5.135; −6.44 −2.873; −5.94 −3.764; −5.44 −8.088; −4.94 −8.710; −4.44 −6.742; −3.94 −5.202; −3.44 −0.549; −2.94 2.782; −2.44 1.898; −1.94 0.385; −1.44 −3.574; −0.94 −5.492; −0.44 −3.419; 0.06 −8.335; 0.56 −8.954; 1.06 −5.159; 1.56 −6.092; 2.06 −3.445; 2.56 1.657; 3.06 2.649; 3.56 0.655; 4.06 −1.234; 4.56 −6.189; 5.06 −3.839; 5.56 −6.987; 6.06 −9.854; 6.56 −5.306; 7.06 −5.071; 7.56 −5.759; 8.06 −0.371; 8.56 3.465; 9.06 4.210; 9.56 4.338; 10.06 4.359; 10.56 4.363; 11.06 4.363; 11.56 4.363; 12.06 4.363; 12.56 4.362; 13.06 4.362; 13.56 4.362; 14.06 4.362; 14.56 4.362
```

The vacuum level, read 1.5 Å from the cell's edge, is 4.766 eV below the slab and 4.362 above it. It changes by 0.000 eV over the next 0.7 Å inward.

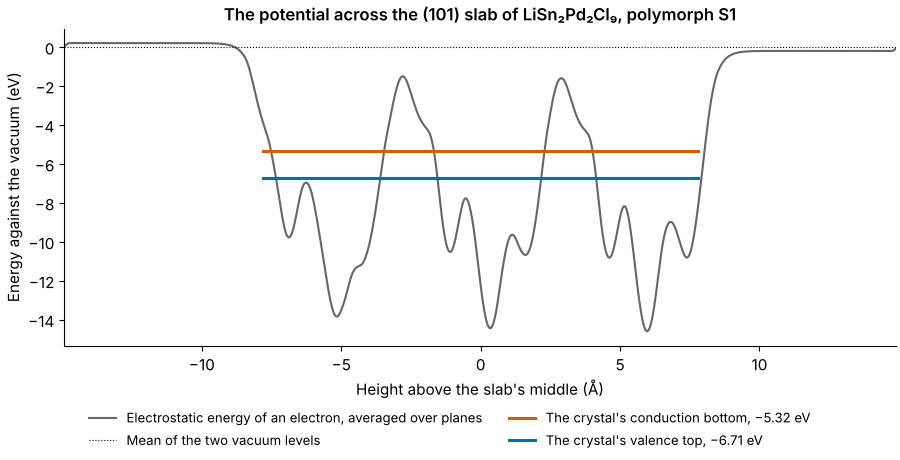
The potential across the (101) slab in r²SCAN+rVV10, with the crystal's band edges placed on it. The step at the cell's edge is the dipole correction.

VASP printed the potential at each atom's core, and the levels at the k-points of the slab's highest filled one and its lowest empty one:

```
 average (electrostatic) potential at core
       1 -46.7052       2 -46.8330       3 -46.9604       4-154.9028       5-154.6233
       6-154.9276       7-155.8478       8-155.4045       9-155.0973      10-154.9199
      11-154.9321      12-155.6695      13-155.2105      14-154.7725      15-155.0845
      16-156.0443      17-155.6234      18-155.2858      19-155.1223      20-155.1128
      21-155.8366      22-155.3682      23-154.9225      24-155.2133      25-156.1435
      26-155.7425      27-155.4305      28-155.2273      29-155.1210      30-155.9279
      31-103.8502      32-104.0008      33-103.9844      34-104.1855      35-104.0810
      36-104.3422      37 -88.1412      38 -88.0345      39 -88.3647      40 -88.2137
      41 -88.5100      42 -88.3138

 k-point     1 :       0.0000    0.0000    0.0000
  band No.  band energies     occupation 
    193      -2.2872      2.00000
    194      -2.1593      2.00000
    195      -2.0009      2.00000
    196      -0.6927      0.00000
    197      -0.5559      0.00000
    198      -0.5141      0.00000

 k-point     6 :       0.5000    0.3333    0.0000
  band No.  band energies     occupation 
    193      -2.6576      2.00000
    194      -2.6052      2.00000
    195      -2.4718      2.00000
    196      -0.8175      0.00000
    197      -0.6801      0.00000
    198      -0.5420      0.00000
```

The potential at each atom's core, in eV, is compared with that at the same site of the crystal. The atoms marked as inner give the shift between the two zeros, and the others show how far the face's influence reaches.

| Atom | Height (Å) | In the slab | In the crystal | Shift | Inner |
| --- | --- | --- | --- | --- | --- |
| Cl 4 | −7.77 | −154.903 | −151.748 | −3.154 |  |
| Cl 5 | −7.05 | −154.623 | −151.319 | −3.304 |  |
| Cl 6 | −6.96 | −154.928 | −151.619 | −3.309 |  |
| Cl 7 | −6.72 | −155.848 | −152.562 | −3.286 |  |
| Sn 37 | −5.67 | −88.141 | −84.871 | −3.270 |  |
| Sn 38 | −5.55 | −88.034 | −84.728 | −3.307 |  |
| Li 1 | −5.52 | −46.705 | −43.343 | −3.362 |  |
| Pd 31 | −5.15 | −103.850 | −100.491 | −3.359 |  |
| Pd 32 | −5.05 | −104.001 | −100.684 | −3.316 |  |
| Cl 8 | −5.00 | −155.405 | −152.135 | −3.270 |  |
| Cl 9 | −4.40 | −155.097 | −151.779 | −3.318 |  |
| Cl 10 | −4.08 | −154.920 | −151.610 | −3.310 |  |
| Cl 11 | −4.02 | −154.932 | −151.609 | −3.323 |  |
| Cl 12 | −3.50 | −155.669 | −152.327 | −3.343 |  |
| Cl 13 | −2.14 | −155.210 | −151.748 | −3.462 | yes |
| Cl 14 | −1.24 | −154.773 | −151.319 | −3.453 | yes |
| Cl 15 | −1.13 | −155.084 | −151.619 | −3.466 | yes |
| Cl 16 | −1.09 | −156.044 | −152.562 | −3.482 | yes |
| Sn 39 | −0.08 | −88.365 | −84.871 | −3.493 | yes |
| Sn 40 | 0.21 | −88.214 | −84.728 | −3.486 | yes |
| Li 2 | 0.32 | −46.833 | −43.343 | −3.490 | yes |
| Cl 17 | 0.33 | −155.623 | −152.135 | −3.489 | yes |
| Pd 33 | 0.46 | −103.984 | −100.491 | −3.493 | yes |
| Pd 34 | 0.60 | −104.186 | −100.684 | −3.501 | yes |
| Cl 18 | 1.33 | −155.286 | −151.779 | −3.507 | yes |
| Cl 19 | 1.67 | −155.122 | −151.610 | −3.512 | yes |
| Cl 20 | 1.76 | −155.113 | −151.609 | −3.504 | yes |
| Cl 21 | 2.14 | −155.837 | −152.327 | −3.510 | yes |
| Cl 22 | 3.56 | −155.368 | −151.748 | −3.620 |  |
| Cl 23 | 4.49 | −154.923 | −151.319 | −3.603 |  |
| Cl 25 | 4.57 | −156.143 | −152.562 | −3.581 |  |
| Cl 24 | 4.59 | −155.213 | −151.619 | −3.595 |  |
| Sn 41 | 5.58 | −88.510 | −84.871 | −3.639 |  |
| Cl 26 | 5.92 | −155.743 | −152.135 | −3.608 |  |
| Sn 42 | 5.95 | −88.314 | −84.728 | −3.586 |  |
| Li 3 | 6.01 | −46.960 | −43.343 | −3.617 |  |
| Pd 35 | 6.09 | −104.081 | −100.491 | −3.590 |  |
| Pd 36 | 6.25 | −104.342 | −100.684 | −3.658 |  |
| Cl 27 | 7.09 | −155.430 | −151.779 | −3.652 |  |
| Cl 28 | 7.34 | −155.227 | −151.610 | −3.617 |  |
| Cl 29 | 7.59 | −155.121 | −151.609 | −3.512 |  |
| Cl 30 | 7.79 | −155.928 | −152.327 | −3.601 |  |

The 14 inner atoms' mean shift is −3.489 eV, with a scatter of 0.007 about a slope that, if it went on, would drop 0.10 eV from the middle to a side.

So the crystal's valence top lies at 1.342 + (−3.489) = −2.147 eV on the slab's zero. The ionisation energy is 4.564 − (−2.147) = 6.711 eV, as the mean of 6.91 below and 6.51 above. The electron affinity is that less the gap, 6.711 − 1.388 = 5.323 eV.

At each point of the relaxation the driver returned the mean vacuum level and the held cores' mean potential, in eV.

| Point | Vacuum | Cores | Difference |
| --- | --- | --- | --- |
| 1 | 4.565 | −130.693 | 135.258 |
| 2 | 4.564 | −130.691 | 135.255 |

For both energies the error in eV is 0.007 for the inner cores' scatter, 0.103 for the field inside, 0.003 for the last step of the relaxation and 0.001 for the mesh, which combine as √(0.007² + 0.103² + 0.003² + 0.001²) = 0.103, with the mesh's taken from (001). The slab's highest filled level lies 0.15 eV above the crystal's valence top. Within the atoms' spheres it is 83% Pd d, 10% Cl p and 3% Pd s, with 8% on the 40% of the atoms that lie within 2.5 Å of the outermost. The slab's lowest empty level lies 0.06 eV below the crystal's conduction bottom. Within the atoms' spheres it is 52% Pd d, 28% Cl p and 15% Sn s, with 81% on the 40% of the atoms that lie within 2.5 Å of the outermost.

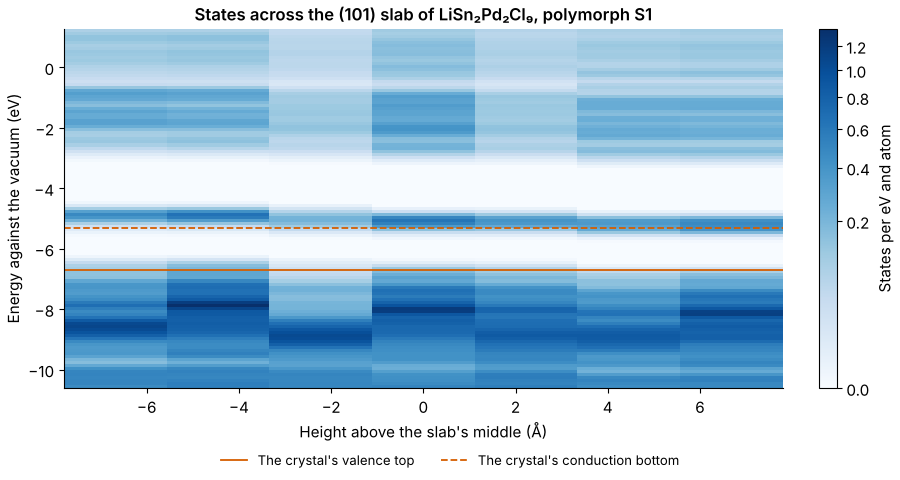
The density of states in slices across the (101) slab in r²SCAN+rVV10, counting only what lies within the atoms' spheres, with each atom shared between its two nearest slices. It comes from a 4×3×1 mesh with each level broadened by a Gaussian of 0.1 eV, so edges are blurred and a wide band can show false dips. The colour scale is stretched at its low end, so that faint states show.

These are the states per eV and atom near the edges, by slices of height in Å. Energies are in eV from the crystal's valence top.

| Energy | −7.8 to −5.6 | −5.6 to −3.3 | −3.3 to −1.1 | −1.1 to 1.1 | 1.1 to 3.3 | 3.3 to 5.6 | 5.6 to 7.8 |
| --- | --- | --- | --- | --- | --- | --- | --- |
| −2.45 | 0.390 | 0.454 | 0.814 | 0.481 | 0.657 | 0.741 | 0.568 |
| −2.25 | 0.632 | 0.563 | 1.026 | 0.597 | 0.828 | 0.866 | 0.810 |
| −2.05 | 0.938 | 0.755 | 0.990 | 0.733 | 0.841 | 0.841 | 0.789 |
| −1.85 | 1.097 | 0.814 | 0.778 | 0.739 | 0.701 | 0.685 | 0.853 |
| −1.65 | 0.870 | 0.818 | 0.550 | 0.821 | 0.685 | 0.457 | 0.746 |
| −1.45 | 0.516 | 0.876 | 0.267 | 0.909 | 0.622 | 0.650 | 1.168 |
| −1.25 | 0.555 | 1.098 | 0.212 | 1.211 | 0.778 | 0.516 | 0.892 |
| −1.05 | 0.591 | 1.184 | 0.206 | 0.785 | 0.501 | 0.352 | 0.584 |
| −0.85 | 0.404 | 0.763 | 0.167 | 0.578 | 0.415 | 0.411 | 0.667 |
| −0.65 | 0.358 | 0.659 | 0.224 | 0.664 | 0.473 | 0.299 | 0.462 |
| −0.45 | 0.385 | 0.666 | 0.157 | 0.376 | 0.257 | 0.153 | 0.263 |
| −0.25 | 0.155 | 0.284 | 0.065 | 0.305 | 0.190 | 0.108 | 0.192 |
| −0.05 | 0.147 | 0.289 | 0.040 | 0.183 | 0.110 | 0.051 | 0.093 |
| 0.15 | 0.085 | 0.166 | 0.014 | 0.040 | 0.023 | 0.001 | 0.002 |
| 0.35 | 0.009 | 0.019 | 0.001 | 0.000 | 0.000 | 0.000 | 0.000 |
| 0.55 | 0.000 | 0.000 | 0.000 | 0.000 | 0.000 | 0.000 | 0.000 |
| 0.75 | 0.000 | 0.000 | 0.000 | 0.000 | 0.000 | 0.000 | 0.000 |
| 0.95 | 0.000 | 0.000 | 0.000 | 0.000 | 0.000 | 0.000 | 0.000 |
| 1.15 | 0.000 | 0.000 | 0.002 | 0.005 | 0.006 | 0.025 | 0.037 |
| 1.35 | 0.007 | 0.012 | 0.047 | 0.151 | 0.128 | 0.269 | 0.406 |
| 1.55 | 0.088 | 0.138 | 0.172 | 0.533 | 0.371 | 0.365 | 0.475 |
| 1.75 | 0.398 | 0.585 | 0.215 | 0.497 | 0.308 | 0.160 | 0.195 |
| 1.95 | 0.323 | 0.421 | 0.070 | 0.033 | 0.020 | 0.002 | 0.003 |
| 2.15 | 0.012 | 0.015 | 0.002 | 0.000 | 0.000 | 0.000 | 0.000 |
| 2.35 | 0.000 | 0.000 | 0.000 | 0.000 | 0.000 | 0.000 | 0.000 |
| 2.55 | 0.000 | 0.000 | 0.000 | 0.000 | 0.000 | 0.000 | 0.000 |
| 2.75 | 0.000 | 0.000 | 0.000 | 0.000 | 0.000 | 0.000 | 0.000 |
| 2.95 | 0.000 | 0.000 | 0.000 | 0.000 | 0.000 | 0.000 | 0.000 |
| 3.15 | 0.000 | 0.000 | 0.000 | 0.000 | 0.000 | 0.000 | 0.000 |
| 3.35 | 0.000 | 0.000 | 0.000 | 0.000 | 0.000 | 0.000 | 0.000 |
| 3.55 | 0.000 | 0.000 | 0.000 | 0.001 | 0.001 | 0.007 | 0.008 |
| 3.75 | 0.002 | 0.003 | 0.005 | 0.027 | 0.014 | 0.061 | 0.072 |

## The (001) face

The slab has 28 atoms in 2 repeats of the crystal, and as cut is 17.3 Å thick. No thicker one was run in DFT.

This is VASP's electrostatic energy of an electron, averaged over planes, on the slab's own zero. Each pair is a height above the slab's middle in Å and the energy in eV.

```
−15.29 3.459; −14.79 3.459; −14.29 3.459; −13.79 3.459; −13.29 3.459; −12.79 3.459; −12.29 3.459; −11.79 3.458; −11.29 3.457; −10.79 3.450; −10.29 3.412; −9.79 3.199; −9.29 2.051; −8.79 −1.955; −8.29 −3.381; −7.79 −8.518; −7.29 −6.942; −6.79 −3.380; −6.29 −4.150; −5.79 −2.873; −5.29 −3.343; −4.79 −7.906; −4.29 −8.457; −3.79 −5.754; −3.29 −1.617; −2.79 −4.541; −2.29 −9.228; −1.79 −3.484; −1.29 1.669; −0.79 −0.268; −0.29 0.369; 0.21 0.495; 0.71 −1.896; 1.21 −2.977; 1.71 −7.555; 2.21 −4.006; 2.71 −2.581; 3.21 −2.384; 3.71 0.235; 4.21 −4.431; 4.71 −7.067; 5.21 −6.516; 5.71 −1.022; 6.21 −0.870; 6.71 −7.027; 7.21 −5.763; 7.71 1.803; 8.21 3.336; 8.71 0.882; 9.21 3.250; 9.71 5.380; 10.21 5.742; 10.71 5.802; 11.21 5.812; 11.71 5.814; 12.21 5.814; 12.71 5.814; 13.21 5.814; 13.71 5.814; 14.21 5.814; 14.71 5.814; 15.21 5.814
```

The vacuum level, read 1.5 Å from the cell's edge, is 3.459 eV below the slab and 5.815 above it. It changes by 0.000 eV over the next 0.7 Å inward.

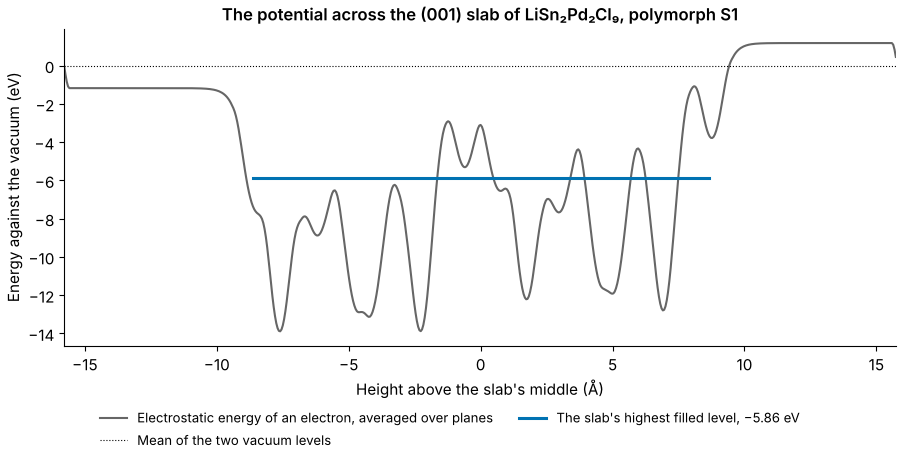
The potential across the (001) slab in r²SCAN+rVV10, with the slab's own highest filled level. The step at the cell's edge is the dipole correction.

VASP printed the potential at each atom's core, and the levels at the k-points of the slab's highest filled one and its lowest empty one:

```
 average (electrostatic) potential at core
       1 -47.6326       2 -46.3339       3-155.8592       4-155.8590       5-155.4772
       6-155.6865       7-156.5718       8-156.3169       9-155.5181      10-156.0022
      11-155.3594      12-154.5810      13-154.4886      14-154.1464      15-154.1859
      16-155.1101      17-154.8834      18-154.0416      19-154.5893      20-153.8438
      21-104.6329      22-104.5711      23-103.1789      24-103.1809      25 -88.8893
      26 -88.6975      27 -87.4813      28 -87.2218

 k-point     3 :       0.5000    0.0000    0.0000
  band No.  band energies     occupation 
    128      -1.9089      2.00000
    129      -1.7874      2.00000
    130      -1.2278      1.57803
    131      -1.1606      0.01804
    132      -0.9379      0.00000
    133       0.3561      0.00000

 k-point    10 :       0.5000    0.5000    0.0000
  band No.  band energies     occupation 
    128      -2.0715      2.00000
    129      -1.9035      2.00000
    130      -1.7312      2.00000
    131      -1.1848      0.22005
    132      -1.1286      0.00011
    133       0.3229      0.00000
```

The potential at each atom's core, in eV, is compared with that at the same site of the crystal. The atoms marked as inner give the shift between the two zeros, and the others show how far the face's influence reaches.

| Atom | Height (Å) | In the slab | In the crystal | Shift | Inner |
| --- | --- | --- | --- | --- | --- |
| Cl 3 | −8.65 | −155.859 | −151.619 | −4.240 |  |
| Li 1 | −7.88 | −47.633 | −43.343 | −4.289 |  |
| Cl 4 | −7.71 | −155.859 | −151.609 | −4.250 |  |
| Cl 5 | −7.59 | −155.477 | −151.319 | −4.158 |  |
| Sn 25 | −6.79 | −88.889 | −84.728 | −4.162 |  |
| Cl 6 | −6.02 | −155.686 | −151.610 | −4.076 |  |
| Cl 7 | −4.98 | −156.572 | −152.562 | −4.010 |  |
| Pd 21 | −4.51 | −104.633 | −100.684 | −3.948 |  |
| Pd 22 | −4.36 | −104.571 | −100.491 | −4.080 |  |
| Cl 8 | −3.91 | −156.317 | −152.327 | −3.990 |  |
| Sn 26 | −2.62 | −88.698 | −84.871 | −3.826 | yes |
| Cl 9 | −2.34 | −155.518 | −151.748 | −3.770 | yes |
| Cl 10 | −2.06 | −156.002 | −152.135 | −3.868 | yes |
| Cl 11 | −0.60 | −155.359 | −151.779 | −3.581 | yes |
| Cl 12 | 0.60 | −154.581 | −151.619 | −2.962 | yes |
| Li 2 | 1.11 | −46.334 | −43.343 | −2.990 | yes |
| Cl 13 | 1.58 | −154.489 | −151.609 | −2.879 | yes |
| Cl 14 | 1.80 | −154.146 | −151.319 | −2.827 | yes |
| Sn 27 | 2.45 | −87.481 | −84.728 | −2.754 | yes |
| Cl 15 | 3.15 | −154.186 | −151.610 | −2.576 | yes |
| Cl 16 | 4.28 | −155.110 | −152.562 | −2.548 |  |
| Pd 23 | 4.77 | −103.179 | −100.684 | −2.494 |  |
| Pd 24 | 4.87 | −103.181 | −100.491 | −2.690 |  |
| Cl 17 | 5.31 | −154.883 | −152.327 | −2.556 |  |
| Sn 28 | 6.75 | −87.222 | −84.871 | −2.350 |  |
| Cl 18 | 6.79 | −154.042 | −151.748 | −2.293 |  |
| Cl 19 | 7.15 | −154.589 | −152.135 | −2.455 |  |
| Cl 20 | 8.78 | −153.844 | −151.779 | −2.065 |  |

The 10 inner atoms' mean shift is −3.203 eV, with a scatter of 0.091 about a slope that, if it went on, would drop 2.03 eV from the middle to a side.

No band edges are taken from this face, since its two sides differ, and its middle holds a field of about 0.2 V/Å, in a slab 17 Å thick. Its own highest filled level lies 4.69 and 7.04 eV under the vacuum below and above.

## The (100) face

The slab has 42 atoms in 3 repeats of the crystal, and as cut is 19.0 Å thick. No thicker one was run in DFT.

This is VASP's electrostatic energy of an electron, averaged over planes, on the slab's own zero. Each pair is a height above the slab's middle in Å and the energy in eV.

```
−16.12 5.284; −15.62 5.284; −15.12 5.284; −14.62 5.284; −14.12 5.285; −13.62 5.286; −13.12 5.287; −12.62 5.289; −12.12 5.290; −11.62 5.292; −11.12 5.287; −10.62 5.248; −10.12 4.998; −9.62 3.534; −9.12 2.269; −8.62 3.944; −8.12 3.327; −7.62 −0.704; −7.12 −4.233; −6.62 −3.973; −6.12 0.145; −5.62 −3.115; −5.12 −4.914; −4.62 −4.474; −4.12 −5.367; −3.62 −5.246; −3.12 −1.765; −2.62 0.652; −2.12 −1.494; −1.62 −4.622; −1.12 −7.498; −0.62 −2.093; −0.12 −1.349; 0.38 −5.075; 0.88 −4.707; 1.38 −6.043; 1.88 −6.510; 2.38 −4.476; 2.88 −1.118; 3.38 −0.818; 3.88 −3.283; 4.38 −7.077; 4.88 −6.396; 5.38 −1.514; 5.88 −3.431; 6.38 −5.591; 6.88 −4.031; 7.38 −6.974; 7.88 −4.395; 8.38 −2.372; 8.88 −0.306; 9.38 −0.308; 9.88 0.869; 10.38 2.671; 10.88 3.012; 11.38 3.070; 11.88 3.080; 12.38 3.082; 12.88 3.083; 13.38 3.083; 13.88 3.083; 14.38 3.084; 14.88 3.084; 15.38 3.084; 15.88 3.084
```

The vacuum level, read 1.5 Å from the cell's edge, is 5.284 eV below the slab and 3.084 above it. It changes by 0.001 eV over the next 0.7 Å inward.

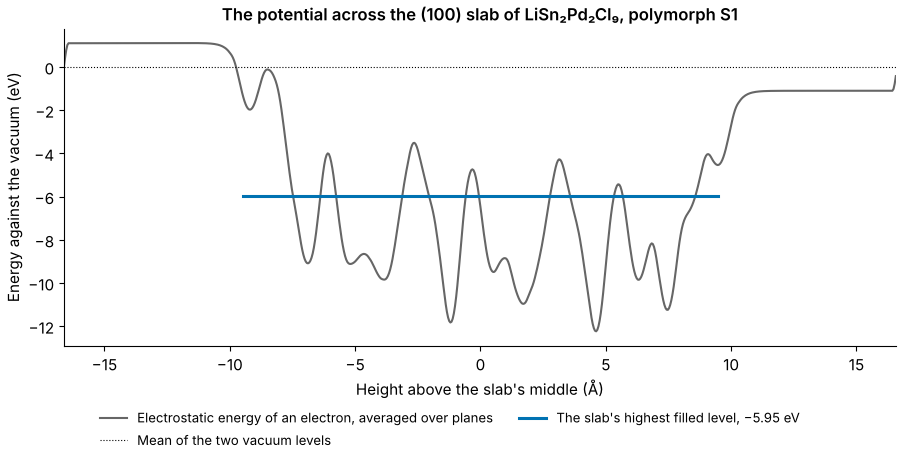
The potential across the (100) slab in r²SCAN+rVV10, with the slab's own highest filled level. The step at the cell's edge is the dipole correction.

VASP printed the potential at each atom's core, and the levels at the k-points of the slab's highest filled one and its lowest empty one:

```
 average (electrostatic) potential at core
       1 -46.7030       2 -47.4275       3 -48.1375       4-154.2772       5-155.0276
       6-154.3737       7-155.5298       8-154.4799       9-154.8579      10-155.4928
      11-155.2847      12-154.7226      13-154.9625      14-155.8847      15-155.4744
      16-156.3553      17-155.2039      18-155.5795      19-156.2416      20-156.0626
      21-155.5811      22-155.7300      23-156.6383      24-156.2022      25-157.0892
      26-155.9763      27-156.3565      28-156.8819      29-156.2395      30-156.3416
      31-103.7349      32-103.6701      33-104.3828      34-104.5041      35-105.1206
      36-105.2167      37 -87.6388      38 -87.9098      39 -88.5928      40 -88.6762
      41 -89.3344      42 -89.4203

 k-point     1 :       0.0000    0.0000    0.0000
  band No.  band energies     occupation 
    193      -2.4757      2.00000
    194      -2.3175      2.00000
    195      -1.7679      1.68020
    196      -1.6734      0.00053
    197      -1.6202      0.00000
    198      -0.8797      0.00000

 k-point     4 :       0.0000    0.3333    0.0000
  band No.  band energies     occupation 
    193      -2.4683      2.00000
    194      -2.3073      2.00000
    195      -1.7720      1.76531
    196      -1.7153      0.13737
    197      -1.5897      0.00000
    198      -0.9231      0.00000
```

The potential at each atom's core, in eV, is compared with that at the same site of the crystal. The atoms marked as inner give the shift between the two zeros, and the others show how far the face's influence reaches.

| Atom | Height (Å) | In the slab | In the crystal | Shift | Inner |
| --- | --- | --- | --- | --- | --- |
| Cl 4 | −9.21 | −154.277 | −151.748 | −2.529 |  |
| Cl 6 | −7.44 | −154.374 | −151.779 | −2.595 |  |
| Sn 37 | −7.11 | −87.639 | −84.871 | −2.767 |  |
| Cl 5 | −6.75 | −155.028 | −152.135 | −2.893 |  |
| Cl 7 | −6.73 | −155.530 | −152.562 | −2.968 |  |
| Pd 31 | −5.42 | −103.735 | −100.491 | −3.244 |  |
| Cl 8 | −5.36 | −154.480 | −151.319 | −3.161 |  |
| Pd 32 | −5.24 | −103.670 | −100.684 | −2.986 |  |
| Cl 9 | −4.56 | −154.858 | −151.619 | −3.239 |  |
| Sn 38 | −4.27 | −87.910 | −84.728 | −3.182 |  |
| Cl 10 | −3.94 | −155.493 | −152.327 | −3.166 |  |
| Cl 11 | −3.67 | −155.285 | −151.748 | −3.536 | yes |
| Li 1 | −3.30 | −46.703 | −43.343 | −3.360 | yes |
| Cl 12 | −3.21 | −154.723 | −151.610 | −3.113 | yes |
| Cl 13 | −2.13 | −154.963 | −151.609 | −3.353 | yes |
| Sn 39 | −1.38 | −88.593 | −84.871 | −3.721 | yes |
| Cl 14 | −1.31 | −155.885 | −152.135 | −3.750 | yes |
| Cl 15 | −1.20 | −155.474 | −151.779 | −3.696 | yes |
| Cl 16 | −0.93 | −156.355 | −152.562 | −3.793 | yes |
| Pd 33 | 0.28 | −104.383 | −100.491 | −3.892 | yes |
| Cl 17 | 0.45 | −155.204 | −151.319 | −3.885 | yes |
| Pd 34 | 0.52 | −104.504 | −100.684 | −3.820 | yes |
| Cl 18 | 1.32 | −155.579 | −151.619 | −3.961 | yes |
| Sn 40 | 1.55 | −88.676 | −84.728 | −3.948 | yes |
| Cl 19 | 1.74 | −156.242 | −152.327 | −3.915 | yes |
| Cl 20 | 2.13 | −156.063 | −151.748 | −4.314 | yes |
| Li 2 | 2.50 | −47.428 | −43.343 | −4.084 | yes |
| Cl 21 | 2.59 | −155.581 | −151.610 | −3.971 | yes |
| Cl 22 | 3.67 | −155.730 | −151.609 | −4.121 | yes |
| Sn 41 | 4.40 | −89.334 | −84.871 | −4.463 |  |
| Cl 23 | 4.45 | −156.638 | −152.135 | −4.504 |  |
| Cl 24 | 4.61 | −156.202 | −151.779 | −4.423 |  |
| Cl 25 | 4.92 | −157.089 | −152.562 | −4.527 |  |
| Pd 35 | 6.09 | −105.121 | −100.491 | −4.629 |  |
| Cl 26 | 6.28 | −155.976 | −151.319 | −4.657 |  |
| Pd 36 | 6.36 | −105.217 | −100.684 | −4.532 |  |
| Cl 27 | 7.39 | −156.357 | −151.619 | −4.738 |  |
| Sn 42 | 7.43 | −89.420 | −84.728 | −4.693 |  |
| Cl 28 | 7.54 | −156.882 | −152.327 | −4.555 |  |
| Li 3 | 8.20 | −48.138 | −43.343 | −4.794 |  |
| Cl 29 | 8.49 | −156.239 | −151.610 | −4.629 |  |
| Cl 30 | 9.54 | −156.342 | −151.609 | −4.732 |  |

The 18 inner atoms' mean shift is −3.791 eV, with a scatter of 0.131 about a slope that, if it went on, would drop 1.13 eV from the middle to a side.

No band edges are taken from this face, since its two sides differ, and its middle holds a field of about 0.1 V/Å, in a slab 19 Å thick. Its own highest filled level lies 7.05 and 4.85 eV under the vacuum below and above.

## The hybrid's correction

A semilocal functional usually puts a crystal's filled levels too high and its gap too narrow. The effect of the hybrid HSE06 is found on a thin slab of 14 atoms cut on (001) and relaxed in PET-MAD, and on the crystal. Each is run in both functionals at one geometry, cutoff (500 eV) and mesh, so that those errors cancel. The slab gives the move of the valence top against the vacuum, and the crystal the change of the gap.

The thin slab in r²SCAN+rVV10, with its cycles, its levels at the two edges and its planar average:

```
       N       E                     dE             d eps       ncg     rms          rms(c)
DAV:   1    -0.161186170235E+03   -0.16119E+03   -0.24471E+00  1125   0.119E+01    0.257E+00
DAV:   2    -0.161192331176E+03   -0.61609E-02   -0.20628E-01  1590   0.311E+00    0.216E+00
DAV:   3    -0.161193489113E+03   -0.11579E-02   -0.30529E-02  1575   0.218E+00    0.117E+00
DAV:   4    -0.161196724753E+03   -0.32356E-02   -0.21366E-02  1635   0.143E+00    0.342E-01
DAV:   5    -0.161196437310E+03    0.28744E-03   -0.54993E-03  1590   0.592E-01    0.244E-01
DAV:   6    -0.161196128085E+03    0.30923E-03   -0.78101E-04  1515   0.225E-01    0.139E-01
DAV:   7    -0.161195956333E+03    0.17175E-03   -0.73208E-04  1560   0.279E-01    0.512E-02
DAV:   8    -0.161195963968E+03   -0.76355E-05   -0.15343E-04  1410   0.688E-02    0.380E-02
DAV:   9    -0.161195964778E+03   -0.81012E-06   -0.19408E-05   975   0.555E-02
   1 F= -.16119596E+03 E0= -.16119596E+03  d E =-.565878E-16

 k-point     2 :       0.3333    0.0000    0.0000
  band No.  band energies     occupation 
     63      -4.0284      2.00000
     64      -3.8889      2.00000
     65      -3.3108      2.00000
     66      -1.7824      0.00000
     67      -1.5499      0.00000
     68       0.7953      0.00000

 k-point     1 :       0.0000    0.0000    0.0000
  band No.  band energies     occupation 
     63      -4.0803      2.00000
     64      -3.9208      2.00000
     65      -3.3243      2.00000
     66      -1.8050      0.00000
     67      -1.6728      0.00000
     68       0.7178      0.00000

−10.66 2.775; −10.16 2.776; −9.66 2.776; −9.16 2.776; −8.66 2.777; −8.16 2.778; −7.66 2.780; −7.16 2.782; −6.66 2.785; −6.16 2.783; −5.66 2.749; −5.16 2.517; −4.66 1.217; −4.16 −2.784; −3.66 −4.060; −3.16 −9.382; −2.66 −7.291; −2.16 −3.995; −1.66 −4.835; −1.16 −3.208; −0.66 −3.965; −0.16 −8.606; 0.34 −9.261; 0.84 −5.997; 1.34 −1.826; 1.84 −5.935; 2.34 −10.366; 2.84 −3.509; 3.34 1.289; 3.84 −0.359; 4.34 −0.467; 4.84 2.843; 5.34 3.610; 5.84 3.749; 6.34 3.776; 6.84 3.783; 7.34 3.787; 7.84 3.789; 8.34 3.790; 8.84 3.792; 9.34 3.792; 9.84 3.793; 10.34 3.793; 10.84 3.793
```

The crystal in r²SCAN+rVV10:

```
       N       E                     dE             d eps       ncg     rms          rms(c)
DAV:   1    -0.161818028587E+03   -0.16182E+03   -0.25054E+00  2250   0.115E+01    0.263E+00
DAV:   2    -0.161825469419E+03   -0.74408E-02   -0.18181E-01  3225   0.325E+00    0.173E+00
DAV:   3    -0.161831100320E+03   -0.56309E-02   -0.36339E-02  3315   0.180E+00    0.497E-01
DAV:   4    -0.161830863386E+03    0.23693E-03   -0.99925E-03  3150   0.107E+00    0.202E-01
DAV:   5    -0.161830714011E+03    0.14937E-03   -0.13520E-03  3300   0.355E-01    0.127E-01
DAV:   6    -0.161830670572E+03    0.43439E-04   -0.35911E-04  3165   0.140E-01    0.498E-02
DAV:   7    -0.161830639947E+03    0.30625E-04   -0.60759E-05  3225   0.794E-02    0.161E-02
DAV:   8    -0.161830638129E+03    0.18183E-05   -0.57080E-06  1590   0.257E-02
   1 F= -.16183064E+03 E0= -.16183064E+03  d E =-.734369E-51

 k-point     1 :       0.0000    0.0000    0.0000
  band No.  band energies     occupation 
     63       0.5675      2.00000
     64       0.7291      2.00000
     65       1.3407      2.00000
     66       2.8576      0.00000
     67       3.0573      0.00000
     68       5.1804      0.00000

 k-point     6 :       0.0000    0.0000    0.5000
  band No.  band energies     occupation 
     63       0.6475      2.00000
     64       0.8033      2.00000
     65       1.3176      2.00000
     66       2.7485      0.00000
     67       3.0467      0.00000
     68       5.1962      0.00000
```

The thin slab in HSE06, with its cycles, its levels at the two edges and its planar average:

```
       N       E                     dE             d eps       ncg     rms          rms(c)
DAV:   1    -0.565052790021E+02   -0.56505E+02   -0.21069E+00  1620   0.133E+01    0.380E+00
DAV:   2    -0.565547004675E+02   -0.49421E-01   -0.25392E-01  1635   0.305E+00    0.313E+00
DAV:   3    -0.565410275926E+02    0.13673E-01   -0.36706E-02  1695   0.215E+00    0.189E+00
DAV:   4    -0.565376892321E+02    0.33384E-02   -0.20830E-02  1650   0.181E+00    0.334E-01
DAV:   5    -0.565371150229E+02    0.57421E-03   -0.45997E-03  1620   0.790E-01    0.231E-01
DAV:   6    -0.565369473320E+02    0.16769E-03   -0.11650E-03  1515   0.258E-01    0.132E-01
DAV:   7    -0.565369224531E+02    0.24879E-04   -0.83630E-04  1485   0.402E-01    0.688E-02
DAV:   8    -0.565369283087E+02   -0.58555E-05   -0.27066E-04  1500   0.146E-01    0.503E-02
DAV:   9    -0.565369241697E+02    0.41390E-05   -0.85725E-05  1665   0.823E-02    0.312E-02
DAV:  10    -0.565369291624E+02   -0.49927E-05   -0.23255E-05  1365   0.324E-02    0.226E-02
DAV:  11    -0.565369416657E+02   -0.12503E-04   -0.71519E-06   975   0.303E-02    0.120E-02
DAV:  12    -0.565369489801E+02   -0.73144E-05   -0.12385E-05  1095   0.272E-02    0.704E-03
DAV:  13    -0.565369552158E+02   -0.62357E-05   -0.39873E-06   870   0.160E-02    0.428E-03
DAV:  14    -0.565369605188E+02   -0.53030E-05   -0.15947E-06   855   0.202E-02    0.279E-03
DAV:  15    -0.565369671079E+02   -0.65891E-05   -0.19568E-06   795   0.118E-02    0.399E-03
DAV:  16    -0.565369717518E+02   -0.46439E-05   -0.65700E-07   825   0.136E-02    0.395E-03
DAV:  17    -0.565369759279E+02   -0.41761E-05   -0.50018E-07   780   0.843E-03    0.317E-03
DAV:  18    -0.565369785139E+02   -0.25860E-05   -0.42063E-07   825   0.106E-02    0.142E-03
DAV:  19    -0.565369819184E+02   -0.34045E-05   -0.49901E-07   780   0.860E-03    0.120E-03
DAV:  20    -0.565369843020E+02   -0.23837E-05   -0.30199E-07   810   0.939E-03    0.987E-04
DAV:  21    -0.565369872723E+02   -0.29703E-05   -0.34379E-07   780   0.709E-03    0.751E-04
DAV:  22    -0.565369898190E+02   -0.25467E-05   -0.34457E-07   810   0.876E-03    0.146E-03
DAV:  23    -0.565369908167E+02   -0.99770E-06   -0.22384E-07   795   0.772E-03
   1 F= -.56536991E+02 E0= -.56536991E+02  d E =-.188663E-16

 k-point     2 :       0.3333    0.0000    0.0000
  band No.  band energies     occupation 
     63      -4.7786      2.00000
     64      -4.6345      2.00000
     65      -4.0609      2.00000
     66      -1.4937      0.00000
     67      -1.2113      0.00000
     68       1.0350      0.00000

 k-point     1 :       0.0000    0.0000    0.0000
  band No.  band energies     occupation 
     63      -4.8534      2.00000
     64      -4.6761      2.00000
     65      -4.0686      2.00000
     66      -1.5306      0.00000
     67      -1.3408      0.00000
     68       0.9637      0.00000

−10.66 2.826; −10.16 2.826; −9.66 2.826; −9.16 2.826; −8.66 2.827; −8.16 2.827; −7.66 2.827; −7.16 2.826; −6.66 2.825; −6.16 2.817; −5.66 2.775; −5.16 2.535; −4.66 1.221; −4.16 −2.761; −3.66 −4.058; −3.16 −9.350; −2.66 −7.283; −2.16 −4.007; −1.66 −4.865; −1.16 −3.238; −0.66 −3.992; −0.16 −8.615; 0.34 −9.275; 0.84 −6.022; 1.34 −1.862; 1.84 −5.969; 2.34 −10.358; 2.84 −3.531; 3.34 1.275; 3.84 −0.372; 4.34 −0.474; 4.84 2.831; 5.34 3.597; 5.84 3.733; 6.34 3.756; 6.84 3.760; 7.34 3.761; 7.84 3.761; 8.34 3.761; 8.84 3.761; 9.34 3.761; 9.84 3.761; 10.34 3.761; 10.84 3.761
```

The crystal in HSE06:

```
       N       E                     dE             d eps       ncg     rms          rms(c)
DAV:   1    -0.565896563739E+02   -0.56590E+02   -0.19243E+00  3088   0.151E+01    0.390E+00
DAV:   2    -0.566406240269E+02   -0.50968E-01   -0.28516E-01  3200   0.433E+00    0.315E+00
DAV:   3    -0.566265771065E+02    0.14047E-01   -0.49234E-02  3120   0.303E+00    0.169E+00
DAV:   4    -0.566248683069E+02    0.17088E-02   -0.17937E-02  2976   0.173E+00    0.504E-01
DAV:   5    -0.566236302669E+02    0.12380E-02   -0.91131E-03  2936   0.156E+00    0.261E-01
DAV:   6    -0.566237251050E+02   -0.94838E-04   -0.21424E-03  3000   0.634E-01    0.160E-01
DAV:   7    -0.566237043105E+02    0.20795E-04   -0.10232E-03  3112   0.394E-01    0.874E-02
DAV:   8    -0.566236703307E+02    0.33980E-04   -0.40860E-04  3040   0.269E-01    0.355E-02
DAV:   9    -0.566236746161E+02   -0.42854E-05   -0.64613E-05  2824   0.902E-02    0.289E-02
DAV:  10    -0.566236718365E+02    0.27796E-05   -0.16343E-05  2136   0.472E-02    0.235E-02
DAV:  11    -0.566236754398E+02   -0.36033E-05   -0.22658E-05  2264   0.306E-02    0.722E-03
DAV:  12    -0.566236754318E+02    0.79781E-08   -0.10426E-06  1040   0.228E-02
   1 F= -.56623675E+02 E0= -.56623675E+02  d E =-.299381E-41

 k-point     1 :       0.0000    0.0000    0.0000
  band No.  band energies     occupation 
     63      -0.1765      2.00000
     64      -0.0258      2.00000
     65       0.6424      2.00000
     66       3.2155      0.00000
     67       3.3862      0.00000
     68       5.4518      0.00000

 k-point     6 :       0.0000    0.0000    0.5000
  band No.  band energies     occupation 
     63      -0.1395      2.00000
     64       0.1498      2.00000
     65       0.6192      2.00000
     66       3.0750      0.00000
     67       3.3990      0.00000
     68       5.4712      0.00000
```

| eV | r²SCAN+rVV10 | HSE06 |
| --- | --- | --- |
| Slab (3×3×1): vacuum level | 3.284 | 3.293 |
| Slab: highest filled level | −3.311 | −4.061 |
| Slab: their difference | 6.595 | 7.354 |
| Crystal (3×3×2): highest filled level | 1.341 | 0.642 |
| Crystal: lowest empty level | 2.748 | 3.075 |
| Crystal: gap on that mesh | 1.407 | 2.433 |

HSE06 changes the ionisation energy by 7.354 − 6.595 = +0.759 eV, and the gap by +1.026 eV, to 2.41. The electron affinity therefore changes by −0.267 eV. These changes are applied to every face, which assumes that the thin slab's levels respond as the crystal's do. As a test, the thin slab's own gap goes from 1.506 to 2.530 eV, a change that differs from the crystal's by 0.002 eV. That is taken as the error of the shift, though it tests the gap and not the valence top alone.

## The alignment

| Face | Ionisation energy, r²SCAN+rVV10 (eV) | Electron affinity (eV) | Ionisation energy, shifted by HSE06 (eV) | Electron affinity (eV) |
| --- | --- | --- | --- | --- |
| (101) | 6.71 | 5.32 | 7.47 | 5.06 |

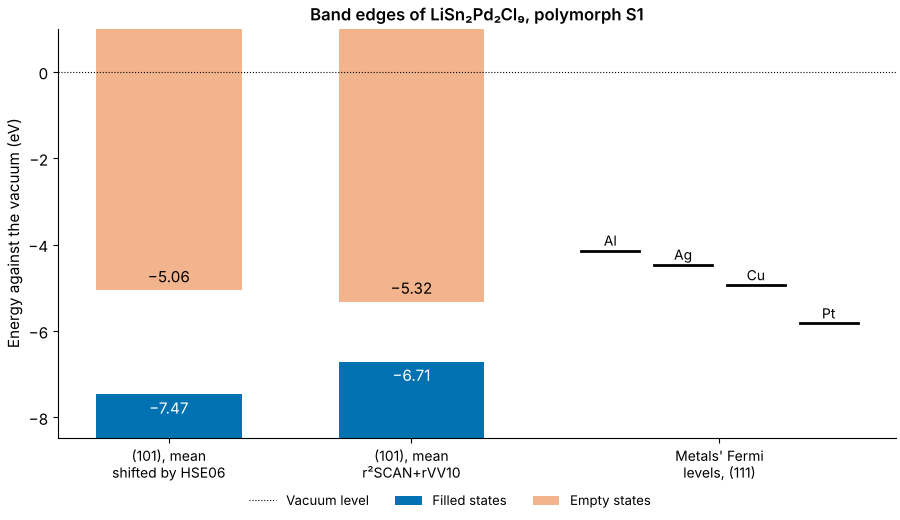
The band edges against the vacuum, face by face, beside the Fermi levels of metals as calculated in r²SCAN+rVV10. A mean is that of a slab's two unlike sides.

In r²SCAN+rVV10 the (101) slab has a filled level 0.15 eV above the valence top, with 8% of it on the outer 40% of the atoms.

By the Schottky–Mott rule a metal of work function Φ has a barrier of Φ less the affinity for electrons, and of the ionisation energy less Φ for holes. A negative barrier means that carriers spill in. Real interfaces have states of their own, which draw the barriers toward a common value. The metals' work functions come from (111) slabs, calculated in r²SCAN+rVV10 by the same method. For each, the Fermi level and the planar average were:

```
Al, 9 layers, 20×20×1 mesh

 E-fermi :   4.0038     XC(G=0):  -7.6679     alpha+bet : -9.9940

−14.64 8.146; −13.14 8.146; −11.64 8.032; −10.14 3.371; −8.64 −3.695; −7.14 −11.490; −5.64 3.044; −4.14 −6.661; −2.64 −9.401; −1.14 3.188; 0.36 −9.142; 1.86 −6.858; 3.36 3.047; 4.86 −11.383; 6.36 −4.547; 7.86 2.814; 9.36 −13.411; 10.86 7.278; 12.36 8.130; 13.86 8.147; 15.36 8.145
```

So Al has 8.146 − (4.004) = 4.14 eV.

```
Ag, 9 layers, 20×20×1 mesh

 E-fermi :   3.0705     XC(G=0):  -8.9833     alpha+bet : -6.3007

−15.12 7.538; −13.62 7.537; −12.12 7.489; −10.62 5.384; −9.12 −10.134; −7.62 −4.396; −6.12 2.654; −4.62 −13.264; −3.12 0.235; −1.62 −0.237; −0.12 −13.071; 1.38 2.918; 2.88 −5.026; 4.38 −9.917; 5.88 3.656; 7.38 −9.875; 8.88 −4.741; 10.38 3.585; 11.88 7.450; 13.38 7.536; 14.88 7.538
```

So Ag has 7.538 − (3.070) = 4.47 eV.

```
Cu, 10 layers, 22×22×1 mesh

 E-fermi :   1.7365     XC(G=0):  -9.4817     alpha+bet : -7.3724

−14.81 6.679; −13.31 6.674; −11.81 6.627; −10.31 4.255; −8.81 −5.879; −7.31 −8.695; −5.81 −1.137; −4.31 0.255; −2.81 −7.567; −1.31 −7.301; 0.19 0.661; 1.69 −1.623; 3.19 −9.003; 4.69 −5.147; 6.19 1.355; 7.69 −3.765; 9.19 −9.046; 10.69 5.743; 12.19 6.656; 13.69 6.675; 15.19 6.680
```

So Cu has 6.679 − (1.736) = 4.94 eV.

```
Pt, 9 layers, 20×20×1 mesh

 E-fermi :   4.3449     XC(G=0): -10.1580     alpha+bet : -9.2344

−14.69 10.172; −13.19 10.170; −11.69 10.127; −10.19 6.765; −8.69 −10.223; −7.19 −10.721; −5.69 3.965; −4.19 −12.144; −2.69 −10.215; −1.19 3.995; 0.31 −12.902; 1.81 −9.117; 3.31 3.831; 4.81 −13.684; 6.31 −8.427; 7.81 4.113; 9.31 −14.334; 10.81 9.616; 12.31 10.164; 13.81 10.171; 15.31 10.172
```

So Pt has 10.172 − (4.345) = 5.83 eV.

The barriers are those on (101), as the mean of its two sides, in the HSE06-shifted levels, whose ionisation energy is 7.47 eV and affinity 5.06 eV.

| Metal | Φ on (111) (eV) | Barrier for electrons (eV) | Barrier for holes (eV) |
| --- | --- | --- | --- |
| Al | 4.14 | −0.91 | 3.33 |
| Ag | 4.47 | −0.59 | 3.00 |
| Cu | 4.94 | −0.11 | 2.53 |
| Pt | 5.83 | 0.77 | 1.64 |

## Wall times

VASP, r²SCAN+rVV10: the crystal of 14 atoms on a 4×4×3 mesh took 6 minutes on a machine with 16 CPU cores. VASP, HSE06 and r²SCAN+rVV10 together: the crystal of 14 atoms on a 3×3×2 mesh took 13 minutes on a machine with 60 CPU cores. VASP, HSE06 and r²SCAN+rVV10 together: the thin slab of 14 atoms on a 3×3×1 mesh took 13 minutes on a machine with 60 CPU cores.

## Result

On (101), the lowest of the faces that give band edges in DFT, the ionisation energy is 7.47 ± 0.10 eV and the electron affinity 5.06 ± 0.10 eV in the HSE06-shifted levels, with a gap of 2.41 eV. These are the means of its two unlike sides. The error in eV is 0.007 for the inner cores' scatter, 0.103 for the field inside, 0.003 for the last step of the relaxation, 0.001 for the mesh and 0.002 for the hybrid's shift, which combine as √(0.007² + 0.103² + 0.003² + 0.001² + 0.002²) = 0.103, and leaves out the functional's own. In r²SCAN+rVV10 they are 6.71 and 5.32 eV, which shows how much the functional matters.

By the Schottky–Mott rule, which ignores the interface's own states, the barrier for electrons from Al is none, and that for holes from Pt is 1.64 eV. Water's redox levels weren't simulated, so nothing is claimed about splitting it.

## Limits

The faces are clean and in vacuum. Water, adsorbates or another termination add dipoles, which would move these levels. Spin–orbit coupling is left out, and would move an edge that lies on a heavy element. (001) gives no band edges, since its two sides differ, and its middle holds a field of about 0.2 V/Å, in a slab 17 Å thick. (100) gives no band edges, since its two sides differ, and its middle holds a field of about 0.1 V/Å, in a slab 19 Å thick.
